# Raman spectra of a single crystal: Na4SrTe2F2, polymorph F1

The nominal charges in Na4SrTe2F2 are Na +1, Sr +2, Te -2 and F -1.

The state of this polymorph that was run is F1-1.

The modes are from r²SCAN+rVV10, and the response to a field from r²SCAN, in our DFT code.

A single crystal shows a mode's Raman tensor entry by entry. With the laser polarised along i and the analyser along j, a line's area goes as the square of the entry ij, summed over a degenerate mode's partners, times (ν₀ − ν)⁴ (n + 1)/ν, as in a powder. So turning the crystal sorts the lines by symmetry. The tensors are those calculated for the Raman spectrum, in the Cartesian axes of the relaxed cell, and are printed in its log.

The largest area is that of the mode at 57 cm⁻¹ (B1g) in the geometry xy, where the squared entry is 0.1103 Å⁴/amu. With that as 100, at 532 nm and 300 K, the areas are:

| cm⁻¹ | Symmetry | xx | yy | zz | yz | xz | xy |
| --- | --- | --- | --- | --- | --- | --- | --- |
| 50.7 | B3g | 0.0 | 0.0 | 0.0 | 41.7 | 0.0 | 0.0 |
| 56.7 | B1g | 0.0 | 0.0 | 0.0 | 0.0 | 0.0 | 100.0 |
| 69.5 | B1g | 0.0 | 0.0 | 0.0 | 0.0 | 0.0 | 28.8 |
| 74.5 | Ag | 0.4 | 20.9 | 42.7 | 0.0 | 0.0 | 0.0 |
| 82.4 | Ag | 0.3 | 43.4 | 2.1 | 0.0 | 0.0 | 0.0 |
| 82.9 | B3g | 0.0 | 0.0 | 0.0 | 9.9 | 0.0 | 0.0 |
| 88.4 | B1g | 0.0 | 0.0 | 0.0 | 0.0 | 0.0 | 38.7 |
| 96.8 | Ag | 20.5 | 22.9 | 70.5 | 0.0 | 0.0 | 0.0 |
| 111.8 | B3g | 0.0 | 0.0 | 0.0 | 7.1 | 0.0 | 0.0 |
| 124.5 | B3g | 0.0 | 0.0 | 0.0 | 5.9 | 0.0 | 0.0 |
| 131.7 | B3g | 0.0 | 0.0 | 0.0 | 7.0 | 0.0 | 0.0 |
| 133.3 | B1g | 0.0 | 0.0 | 0.0 | 0.0 | 0.0 | 4.5 |
| 136.3 | Ag | 0.7 | 54.0 | 6.0 | 0.0 | 0.0 | 0.0 |
| 143.2 | B2g | 0.0 | 0.0 | 0.0 | 0.0 | 0.2 | 0.0 |
| 167.9 | Ag | 0.5 | 40.7 | 18.1 | 0.0 | 0.0 | 0.0 |
| 168.0 | B3g | 0.0 | 0.0 | 0.0 | 0.4 | 0.0 | 0.0 |
| 180.1 | B1g | 0.0 | 0.0 | 0.0 | 0.0 | 0.0 | 0.5 |
| 230.5 | B3g | 0.0 | 0.0 | 0.0 | 0.5 | 0.0 | 0.0 |
| 231.4 | Ag | 2.7 | 8.4 | 0.9 | 0.0 | 0.0 | 0.0 |
| 242.5 | Ag | 0.3 | 32.8 | 1.3 | 0.0 | 0.0 | 0.0 |
| 263.4 | B1g | 0.0 | 0.0 | 0.0 | 0.0 | 0.0 | 0.2 |
| 280.5 | B3g | 0.0 | 0.0 | 0.0 | 0.0 | 0.0 | 0.0 |
| 289.9 | B1g | 0.0 | 0.0 | 0.0 | 0.0 | 0.0 | 0.0 |
| 313.9 | Ag | 4.8 | 34.7 | 26.3 | 0.0 | 0.0 | 0.0 |

The Raman tensors are static ones, which hold for a laser well below the crystal's electronic transitions. On its k-mesh, r²SCAN+rVV10 gives a gap of 3.04 eV and a smallest direct gap of 3.05 eV. The r²SCAN run for the field gives a gap of 3.08 eV on its own mesh. HSE06 gives 3.29 eV, on the mesh of its run in a field. The laser's 2.33 eV is 0.71 eV below the smallest calculated gap, where the approach to resonance can already strengthen some lines more than others.

These gaps are only a guide to where absorption starts, since semilocal functionals tend to make gaps too small, a k-mesh can miss the band edges, and excitons are left out. The modes' frequencies and symmetries don't depend on the laser, but the strengths are those of scattering far from resonance, and a spectrum measured with this laser may have different ones.

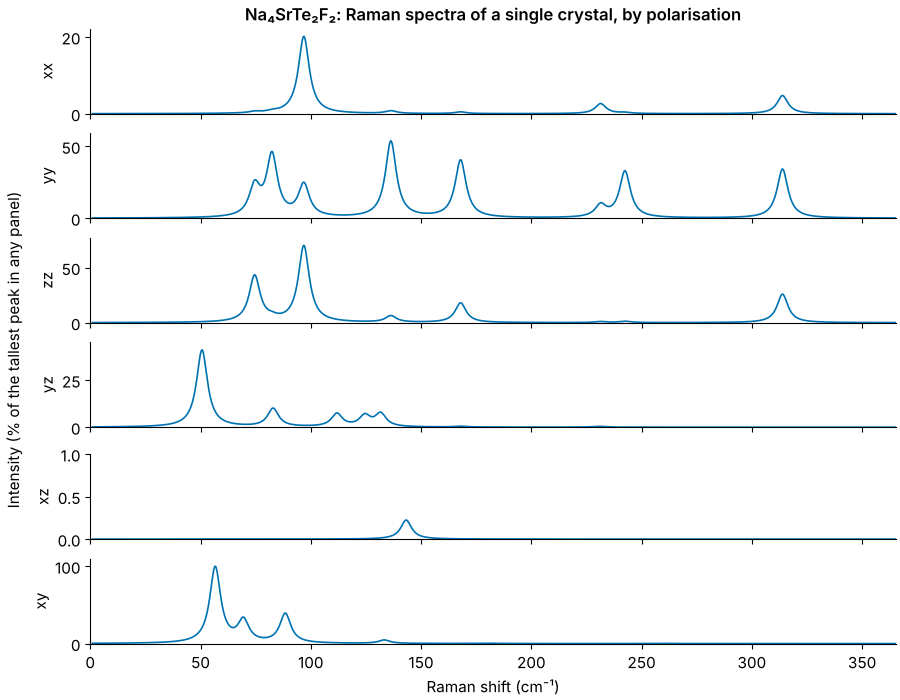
The Raman spectra of a single crystal of polymorph F1 of Na4SrTe2F2 at 532 nm and 300 K, with resonance left out. Each panel's two letters are the Cartesian axes along which the incoming and the scattered light are polarised, and each has its own scale. Lines are drawn 6 cm⁻¹ wide.
